# Raman spectra of a single crystal: Cs15Na3Nb2V2AsPO24, polymorph F2

The nominal charges in Cs15Na3Nb2V2AsPO24 are Cs +1, Na +1, Nb +5, V +5, As +5, P +5 and O -2.

## Ordering F2-1 (P1)

It stands for 44% of the polymorph at 300 K. Its modes are its own, so what follows isn't averaged with other orderings.

The modes are from r²SCAN+rVV10, and the response to a field from r²SCAN, in our DFT code.

A single crystal shows a mode's Raman tensor entry by entry. With the laser polarised along i and the analyser along j, a line's area goes as the square of the entry ij, summed over a degenerate mode's partners, times (ν₀ − ν)⁴ (n + 1)/ν, as in a powder. The tensors are those calculated for the Raman spectrum, in the Cartesian axes of the relaxed cell, and are printed in its log.

The largest area is that of the mode at 833 cm⁻¹ (A) in the geometry zz, where the squared entry is 8.9292 Å⁴/amu. With that as 100, at 532 nm and 300 K, the areas are:

| cm⁻¹ | Symmetry | xx | yy | zz | yz | xz | xy |
| --- | --- | --- | --- | --- | --- | --- | --- |
| 27.7 | A | 0.2 | 0.2 | 1.9 | 5.2 | 0.1 | 0.6 |
| 34.3 | A | 0.6 | 12.4 | 47.6 | 7.7 | 0.5 | 4.4 |
| 38.0 | A | 0.9 | 0.6 | 0.7 | 1.5 | 1.9 | 5.4 |
| 39.5 | A | 0.9 | 10.2 | 3.5 | 0.2 | 0.7 | 1.1 |
| 40.8 | A | 0.3 | 3.1 | 0.0 | 0.0 | 0.3 | 0.0 |
| 41.8 | A | 0.1 | 0.5 | 0.6 | 0.2 | 1.6 | 1.6 |
| 44.2 | A | 0.1 | 0.3 | 0.4 | 0.7 | 1.9 | 0.1 |
| 45.6 | A | 0.0 | 0.6 | 7.8 | 5.8 | 8.3 | 0.0 |
| 45.9 | A | 0.0 | 5.6 | 0.0 | 0.0 | 0.4 | 7.3 |
| 47.2 | A | 3.6 | 1.0 | 0.9 | 5.1 | 1.8 | 0.0 |
| 48.8 | A | 0.7 | 4.9 | 0.4 | 1.6 | 5.8 | 0.7 |
| 49.8 | A | 2.5 | 3.9 | 2.5 | 0.3 | 4.5 | 2.3 |
| 50.5 | A | 4.4 | 2.5 | 0.8 | 1.6 | 1.8 | 0.0 |
| 52.3 | A | 2.7 | 0.0 | 7.9 | 9.6 | 0.5 | 0.7 |
| 53.3 | A | 1.2 | 1.5 | 12.1 | 9.4 | 1.5 | 0.9 |
| 55.3 | A | 5.0 | 0.3 | 0.3 | 0.5 | 0.4 | 16.2 |
| 56.0 | A | 1.0 | 0.9 | 0.0 | 2.3 | 0.2 | 0.9 |
| 56.6 | A | 0.1 | 1.2 | 3.3 | 3.0 | 4.1 | 7.5 |
| 58.0 | A | 0.0 | 0.6 | 0.6 | 1.5 | 0.1 | 0.4 |
| 59.1 | A | 1.0 | 0.4 | 0.2 | 0.6 | 0.3 | 2.0 |
| 60.3 | A | 0.1 | 2.7 | 1.3 | 0.0 | 0.1 | 0.0 |
| 60.9 | A | 5.6 | 2.2 | 0.5 | 0.0 | 1.8 | 0.0 |
| 62.6 | A | 0.1 | 4.9 | 0.4 | 3.4 | 0.6 | 6.8 |
| 63.3 | A | 5.1 | 10.3 | 3.2 | 0.8 | 10.1 | 0.0 |
| 63.8 | A | 0.1 | 3.2 | 0.9 | 2.1 | 6.5 | 0.4 |
| 64.8 | A | 8.7 | 3.7 | 2.3 | 0.0 | 0.2 | 0.1 |
| 65.1 | A | 0.3 | 0.5 | 0.3 | 4.9 | 0.4 | 6.8 |
| 66.1 | A | 0.6 | 1.3 | 3.8 | 5.8 | 0.1 | 6.8 |
| 66.8 | A | 1.8 | 0.1 | 7.0 | 4.0 | 1.3 | 0.0 |
| 67.6 | A | 0.8 | 0.1 | 1.4 | 1.7 | 1.6 | 1.0 |
| 69.3 | A | 0.0 | 3.7 | 0.0 | 0.3 | 0.0 | 0.5 |
| 70.6 | A | 1.6 | 0.0 | 0.0 | 1.5 | 0.3 | 2.9 |
| 71.8 | A | 0.3 | 2.4 | 1.0 | 1.2 | 1.3 | 0.1 |
| 72.8 | A | 1.7 | 2.0 | 0.8 | 12.8 | 5.4 | 0.1 |
| 74.1 | A | 1.1 | 1.8 | 5.3 | 1.6 | 4.1 | 2.7 |
| 75.3 | A | 0.2 | 0.2 | 0.1 | 2.0 | 0.8 | 7.1 |
| 76.8 | A | 0.0 | 0.0 | 0.1 | 1.3 | 1.0 | 0.6 |
| 78.1 | A | 2.1 | 1.5 | 0.2 | 0.5 | 0.0 | 1.4 |
| 78.7 | A | 0.6 | 0.0 | 0.6 | 1.0 | 0.1 | 1.5 |
| 80.2 | A | 3.9 | 0.7 | 0.3 | 0.0 | 9.7 | 3.3 |
| 81.2 | A | 0.4 | 0.1 | 0.4 | 2.0 | 0.0 | 2.8 |
| 85.1 | A | 0.5 | 0.0 | 0.0 | 0.3 | 0.2 | 0.4 |
| 87.6 | A | 1.2 | 0.1 | 0.3 | 0.1 | 0.5 | 0.1 |
| 88.5 | A | 0.1 | 0.1 | 0.5 | 0.7 | 1.8 | 0.0 |
| 92.5 | A | 0.9 | 3.7 | 3.1 | 1.5 | 4.2 | 0.6 |
| 93.5 | A | 0.0 | 0.0 | 7.6 | 0.1 | 0.1 | 1.1 |
| 95.2 | A | 1.1 | 2.1 | 0.2 | 0.0 | 2.5 | 1.0 |
| 97.8 | A | 0.4 | 0.2 | 1.1 | 0.0 | 1.9 | 1.3 |
| 102.0 | A | 1.1 | 0.3 | 0.3 | 0.1 | 5.9 | 4.1 |
| 102.8 | A | 0.1 | 2.7 | 4.4 | 0.9 | 0.8 | 0.0 |
| 105.0 | A | 0.5 | 0.0 | 0.5 | 2.1 | 0.3 | 1.2 |
| 107.3 | A | 0.1 | 2.4 | 0.4 | 0.5 | 3.5 | 0.0 |
| 109.6 | A | 0.2 | 0.0 | 1.1 | 3.5 | 1.2 | 3.8 |
| 111.3 | A | 0.4 | 1.2 | 1.2 | 0.5 | 0.9 | 0.0 |
| 112.7 | A | 0.0 | 0.4 | 0.6 | 5.0 | 1.2 | 1.5 |
| 114.9 | A | 0.4 | 0.9 | 0.6 | 0.2 | 0.0 | 0.1 |
| 115.5 | A | 0.1 | 0.6 | 0.0 | 4.8 | 4.7 | 1.9 |
| 116.5 | A | 0.0 | 0.9 | 0.1 | 1.6 | 0.0 | 0.7 |
| 122.3 | A | 0.4 | 0.4 | 0.0 | 0.5 | 0.3 | 0.0 |
| 124.5 | A | 0.1 | 3.0 | 0.5 | 0.0 | 5.1 | 1.7 |
| 125.3 | A | 0.0 | 0.0 | 0.3 | 5.4 | 0.7 | 1.5 |
| 125.5 | A | 0.6 | 2.4 | 1.1 | 0.4 | 5.4 | 0.2 |
| 127.9 | A | 0.4 | 0.0 | 1.5 | 0.6 | 0.1 | 3.0 |
| 129.9 | A | 0.1 | 0.9 | 2.7 | 0.0 | 0.0 | 2.6 |
| 134.1 | A | 0.5 | 0.1 | 0.3 | 0.2 | 0.5 | 7.9 |
| 134.9 | A | 0.3 | 0.1 | 0.7 | 0.3 | 0.0 | 0.7 |
| 138.3 | A | 0.0 | 4.7 | 1.0 | 0.1 | 1.4 | 1.0 |
| 139.6 | A | 0.8 | 3.8 | 0.0 | 0.5 | 2.1 | 1.1 |
| 142.4 | A | 0.0 | 2.7 | 1.5 | 0.1 | 0.0 | 1.9 |
| 144.3 | A | 1.3 | 1.7 | 1.5 | 0.1 | 0.6 | 1.4 |
| 145.8 | A | 0.5 | 0.4 | 0.0 | 0.0 | 0.1 | 0.2 |
| 147.9 | A | 0.9 | 0.1 | 0.3 | 0.0 | 0.1 | 0.3 |
| 151.3 | A | 0.4 | 4.2 | 1.9 | 0.3 | 0.0 | 0.2 |
| 157.3 | A | 0.0 | 0.0 | 0.0 | 0.9 | 0.0 | 0.1 |
| 159.6 | A | 1.3 | 0.2 | 0.5 | 1.2 | 1.8 | 0.1 |
| 167.7 | A | 0.0 | 1.9 | 1.0 | 0.0 | 0.4 | 0.0 |
| 174.1 | A | 0.0 | 0.1 | 0.8 | 0.2 | 2.5 | 1.8 |
| 179.7 | A | 1.2 | 0.1 | 0.0 | 0.1 | 0.6 | 0.1 |
| 184.6 | A | 0.3 | 0.6 | 0.5 | 0.0 | 0.1 | 0.6 |
| 191.0 | A | 0.4 | 1.7 | 0.7 | 0.1 | 0.1 | 1.1 |
| 200.4 | A | 0.7 | 0.0 | 0.0 | 1.2 | 1.7 | 0.3 |
| 203.1 | A | 0.3 | 0.0 | 0.0 | 0.4 | 0.3 | 1.9 |
| 208.8 | A | 0.1 | 1.6 | 0.1 | 0.5 | 1.6 | 0.1 |
| 221.6 | A | 0.3 | 0.1 | 0.1 | 0.7 | 0.6 | 1.0 |
| 228.4 | A | 0.3 | 0.8 | 0.1 | 0.1 | 0.1 | 1.0 |
| 239.4 | A | 0.3 | 0.0 | 0.0 | 0.6 | 0.1 | 0.0 |
| 252.9 | A | 0.0 | 0.0 | 0.4 | 0.0 | 0.6 | 1.3 |
| 278.6 | A | 1.2 | 0.3 | 1.7 | 0.1 | 14.5 | 8.2 |
| 282.2 | A | 0.3 | 5.1 | 2.7 | 29.4 | 21.7 | 2.7 |
| 284.7 | A | 0.1 | 9.5 | 12.0 | 13.4 | 5.7 | 59.7 |
| 290.9 | A | 0.0 | 11.9 | 18.2 | 3.5 | 11.6 | 2.6 |
| 293.4 | A | 0.3 | 2.7 | 6.2 | 2.7 | 5.1 | 1.1 |
| 295.7 | A | 2.3 | 0.2 | 6.7 | 16.0 | 0.0 | 1.8 |
| 301.3 | A | 2.9 | 3.1 | 4.3 | 2.9 | 4.6 | 7.3 |
| 302.4 | A | 0.1 | 5.6 | 0.3 | 1.0 | 22.9 | 14.3 |
| 306.3 | A | 1.9 | 2.0 | 1.0 | 1.3 | 0.0 | 0.0 |
| 314.1 | A | 2.1 | 5.9 | 23.4 | 1.0 | 0.0 | 4.7 |
| 318.8 | A | 1.4 | 0.0 | 2.5 | 31.5 | 28.9 | 1.8 |
| 320.0 | A | 0.1 | 0.3 | 0.5 | 11.1 | 2.1 | 2.3 |
| 329.2 | A | 4.2 | 17.9 | 1.5 | 7.9 | 28.3 | 2.5 |
| 334.5 | A | 0.1 | 3.6 | 2.9 | 0.1 | 7.0 | 17.7 |
| 335.2 | A | 0.1 | 0.1 | 0.1 | 1.2 | 6.2 | 0.0 |
| 343.5 | A | 3.7 | 7.5 | 32.0 | 11.1 | 0.8 | 21.1 |
| 355.6 | A | 7.7 | 9.4 | 0.0 | 0.2 | 0.4 | 0.7 |
| 364.7 | A | 1.5 | 0.0 | 3.7 | 0.8 | 1.8 | 1.2 |
| 366.9 | A | 0.1 | 2.1 | 0.5 | 0.0 | 0.2 | 2.1 |
| 371.5 | A | 0.3 | 0.2 | 0.0 | 0.6 | 0.2 | 0.1 |
| 379.0 | A | 0.1 | 6.0 | 8.5 | 0.0 | 0.0 | 9.3 |
| 382.9 | A | 6.1 | 3.5 | 0.9 | 0.7 | 0.0 | 3.4 |
| 384.5 | A | 0.5 | 0.4 | 0.0 | 0.0 | 0.2 | 1.8 |
| 387.8 | A | 2.7 | 2.6 | 0.4 | 0.8 | 0.0 | 0.0 |
| 395.0 | A | 0.0 | 0.8 | 0.0 | 2.0 | 2.8 | 0.3 |
| 410.0 | A | 0.8 | 0.0 | 0.2 | 2.8 | 4.9 | 0.1 |
| 416.8 | A | 0.3 | 0.9 | 0.2 | 2.5 | 0.7 | 0.8 |
| 544.7 | A | 2.9 | 0.0 | 1.1 | 0.4 | 0.0 | 0.1 |
| 549.6 | A | 0.1 | 3.3 | 0.4 | 0.0 | 0.9 | 0.0 |
| 558.5 | A | 0.3 | 0.0 | 0.4 | 0.1 | 0.0 | 1.6 |
| 722.3 | A | 0.5 | 0.2 | 4.1 | 0.0 | 1.0 | 0.0 |
| 725.3 | A | 1.6 | 2.5 | 0.0 | 0.1 | 0.1 | 0.5 |
| 725.8 | A | 0.2 | 0.0 | 0.7 | 1.7 | 0.5 | 0.3 |
| 733.9 | A | 10.7 | 3.6 | 0.3 | 0.1 | 0.0 | 0.4 |
| 740.5 | A | 0.0 | 0.3 | 0.8 | 0.0 | 0.0 | 0.0 |
| 743.5 | A | 5.7 | 0.6 | 0.5 | 0.0 | 0.4 | 0.1 |
| 771.6 | A | 0.3 | 29.8 | 0.1 | 0.4 | 0.1 | 0.5 |
| 788.9 | A | 40.1 | 7.4 | 5.3 | 0.0 | 0.2 | 0.9 |
| 792.3 | A | 5.2 | 16.8 | 14.0 | 0.3 | 0.1 | 0.2 |
| 801.4 | A | 26.0 | 4.1 | 37.2 | 1.2 | 0.0 | 1.1 |
| 803.6 | A | 0.3 | 0.4 | 0.4 | 0.0 | 0.0 | 0.2 |
| 806.1 | A | 0.1 | 11.7 | 0.0 | 3.4 | 3.5 | 0.3 |
| 809.4 | A | 1.7 | 0.1 | 0.7 | 1.1 | 0.9 | 1.5 |
| 820.5 | A | 61.6 | 3.8 | 0.0 | 0.2 | 0.0 | 0.1 |
| 822.6 | A | 24.9 | 67.8 | 12.0 | 0.0 | 0.0 | 0.2 |
| 826.0 | A | 1.4 | 1.9 | 20.3 | 0.0 | 0.0 | 0.1 |
| 829.4 | A | 17.8 | 25.1 | 36.4 | 0.3 | 0.1 | 0.1 |
| 832.9 | A | 68.4 | 50.6 | 100.0 | 0.0 | 0.1 | 0.0 |
| 834.7 | A | 11.2 | 9.4 | 18.0 | 0.3 | 0.7 | 0.1 |
| 846.0 | A | 13.5 | 38.0 | 21.3 | 1.6 | 1.3 | 0.0 |
| 902.3 | A | 16.8 | 20.9 | 22.0 | 0.0 | 0.0 | 0.1 |
| 984.4 | A | 0.2 | 0.5 | 4.4 | 0.2 | 0.3 | 0.6 |
| 998.7 | A | 1.4 | 0.9 | 0.1 | 2.1 | 1.7 | 1.1 |
| 1000.1 | A | 0.1 | 0.8 | 0.0 | 2.0 | 0.6 | 0.3 |

The polar modes' values are for transverse waves, and a geometry that makes a longitudinal or an oblique wave would shift them.

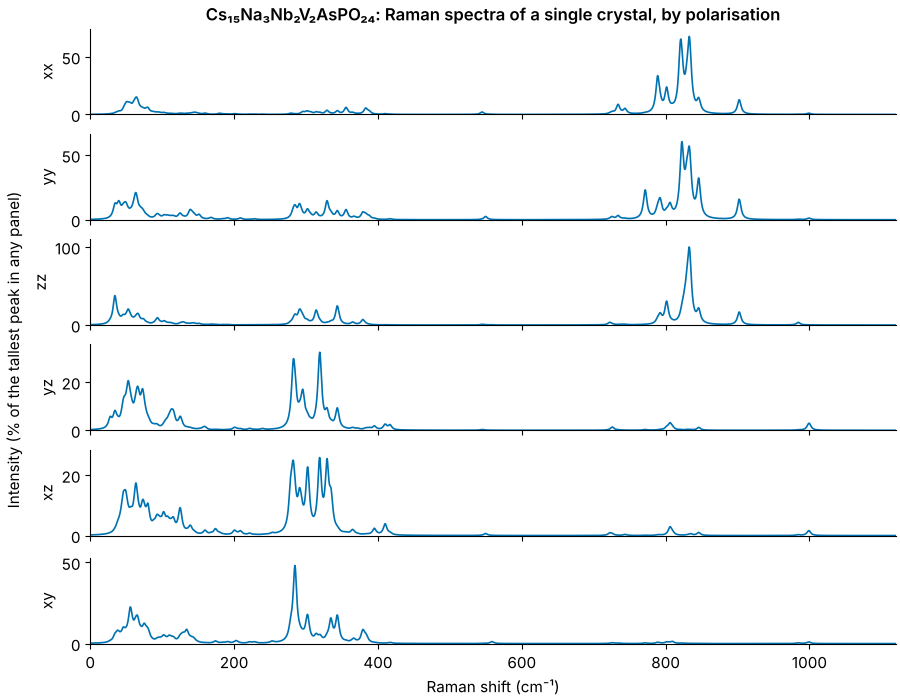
The Raman spectra of a single crystal of ordering F2-1 (P1) at 532 nm and 300 K, with resonance left out. Each panel's two letters are the Cartesian axes along which the incoming and the scattered light are polarised, and each has its own scale. Lines are drawn 6 cm⁻¹ wide.

## Ordering F2-16 (P1)

It stands for 30% of the polymorph at 300 K. Its modes are its own, so what follows isn't averaged with other orderings.

The modes are from r²SCAN+rVV10, and the response to a field from r²SCAN, in our DFT code.

A single crystal shows a mode's Raman tensor entry by entry. With the laser polarised along i and the analyser along j, a line's area goes as the square of the entry ij, summed over a degenerate mode's partners, times (ν₀ − ν)⁴ (n + 1)/ν, as in a powder. The tensors are those calculated for the Raman spectrum, in the Cartesian axes of the relaxed cell, and are printed in its log.

The largest area is that of the mode at 838 cm⁻¹ (A) in the geometry zz, where the squared entry is 9.3700 Å⁴/amu. With that as 100, at 532 nm and 300 K, the areas are:

| cm⁻¹ | Symmetry | xx | yy | zz | yz | xz | xy |
| --- | --- | --- | --- | --- | --- | --- | --- |
| 28.1 | A | 0.7 | 0.3 | 3.7 | 4.0 | 0.1 | 0.0 |
| 34.6 | A | 0.1 | 8.2 | 39.7 | 5.8 | 0.0 | 3.0 |
| 38.9 | A | 0.8 | 4.6 | 3.3 | 1.3 | 2.9 | 5.1 |
| 39.6 | A | 0.8 | 3.2 | 1.2 | 0.1 | 0.3 | 0.1 |
| 40.2 | A | 0.3 | 8.1 | 0.2 | 0.0 | 0.2 | 0.2 |
| 40.9 | A | 1.1 | 0.3 | 1.4 | 1.3 | 0.0 | 2.8 |
| 43.8 | A | 0.1 | 0.7 | 0.1 | 0.6 | 1.5 | 0.1 |
| 45.5 | A | 0.0 | 0.6 | 6.5 | 3.3 | 12.4 | 0.4 |
| 46.4 | A | 0.7 | 3.3 | 0.2 | 0.5 | 0.5 | 4.9 |
| 47.7 | A | 5.7 | 1.0 | 0.5 | 1.8 | 0.8 | 0.8 |
| 49.2 | A | 0.0 | 0.3 | 1.7 | 1.3 | 6.9 | 0.1 |
| 49.9 | A | 5.1 | 4.2 | 1.8 | 0.3 | 0.1 | 1.2 |
| 50.8 | A | 2.3 | 5.9 | 0.0 | 0.0 | 2.0 | 0.1 |
| 51.9 | A | 2.2 | 0.0 | 4.9 | 8.3 | 0.3 | 0.3 |
| 53.1 | A | 1.1 | 0.1 | 6.6 | 7.7 | 1.1 | 3.7 |
| 55.1 | A | 0.2 | 0.4 | 0.6 | 1.8 | 0.0 | 0.0 |
| 55.6 | A | 2.0 | 1.0 | 1.6 | 2.5 | 0.8 | 10.9 |
| 55.7 | A | 0.7 | 2.2 | 2.5 | 0.5 | 3.2 | 10.9 |
| 58.8 | A | 0.1 | 0.1 | 0.0 | 0.7 | 0.3 | 0.0 |
| 59.9 | A | 0.1 | 0.3 | 0.6 | 1.0 | 0.4 | 1.2 |
| 60.6 | A | 2.4 | 0.3 | 1.1 | 0.1 | 0.4 | 0.0 |
| 61.2 | A | 3.4 | 11.4 | 0.1 | 0.1 | 0.7 | 0.1 |
| 62.4 | A | 3.9 | 13.5 | 2.2 | 0.2 | 2.1 | 0.0 |
| 62.8 | A | 0.4 | 1.8 | 1.1 | 1.7 | 2.7 | 7.8 |
| 63.6 | A | 0.3 | 0.7 | 0.8 | 2.8 | 8.8 | 0.3 |
| 64.9 | A | 8.4 | 4.7 | 2.0 | 0.3 | 0.0 | 0.6 |
| 65.5 | A | 1.1 | 0.1 | 0.2 | 2.3 | 0.0 | 3.0 |
| 66.4 | A | 0.7 | 0.8 | 7.9 | 5.5 | 0.2 | 9.0 |
| 66.9 | A | 0.5 | 0.0 | 4.1 | 8.3 | 1.9 | 0.5 |
| 67.5 | A | 1.6 | 0.4 | 0.5 | 3.4 | 0.0 | 0.1 |
| 69.2 | A | 0.4 | 3.9 | 0.0 | 0.0 | 0.0 | 1.1 |
| 71.1 | A | 0.8 | 0.4 | 1.2 | 0.0 | 0.2 | 2.0 |
| 71.7 | A | 0.4 | 1.0 | 2.4 | 3.4 | 1.4 | 0.0 |
| 73.4 | A | 3.1 | 1.4 | 2.4 | 13.4 | 0.6 | 0.5 |
| 74.3 | A | 0.0 | 0.3 | 3.9 | 0.0 | 7.9 | 1.5 |
| 75.7 | A | 0.2 | 0.7 | 0.1 | 3.7 | 0.0 | 4.9 |
| 77.3 | A | 0.1 | 1.4 | 0.0 | 0.5 | 1.9 | 0.5 |
| 78.4 | A | 1.6 | 0.0 | 0.0 | 2.1 | 2.6 | 10.3 |
| 78.9 | A | 1.2 | 0.6 | 0.3 | 0.1 | 1.8 | 0.0 |
| 79.8 | A | 3.4 | 0.4 | 1.6 | 0.2 | 4.2 | 2.9 |
| 82.5 | A | 0.0 | 0.1 | 0.1 | 1.8 | 2.3 | 0.3 |
| 85.2 | A | 0.1 | 0.0 | 0.9 | 0.2 | 0.5 | 0.1 |
| 87.5 | A | 0.0 | 0.1 | 0.2 | 0.1 | 0.0 | 0.0 |
| 88.8 | A | 1.5 | 0.4 | 0.6 | 0.0 | 4.8 | 0.4 |
| 92.3 | A | 1.7 | 2.0 | 5.7 | 1.5 | 3.2 | 0.2 |
| 93.7 | A | 0.0 | 1.0 | 0.4 | 0.4 | 0.0 | 0.1 |
| 95.0 | A | 1.1 | 1.7 | 4.8 | 0.2 | 0.0 | 1.0 |
| 97.7 | A | 0.0 | 0.0 | 1.4 | 0.7 | 7.4 | 1.0 |
| 101.8 | A | 0.3 | 1.6 | 2.8 | 0.2 | 0.8 | 1.6 |
| 102.7 | A | 0.1 | 0.9 | 2.3 | 1.0 | 0.2 | 1.4 |
| 105.2 | A | 0.1 | 0.2 | 0.5 | 1.6 | 3.2 | 3.6 |
| 107.2 | A | 0.2 | 1.8 | 1.4 | 0.2 | 3.6 | 0.0 |
| 109.1 | A | 0.3 | 0.3 | 1.3 | 4.9 | 2.3 | 3.0 |
| 111.3 | A | 0.0 | 1.7 | 0.5 | 2.9 | 4.7 | 0.1 |
| 112.9 | A | 0.6 | 0.9 | 0.9 | 7.0 | 0.1 | 0.8 |
| 113.5 | A | 0.0 | 0.2 | 1.2 | 1.4 | 0.3 | 3.5 |
| 115.7 | A | 0.8 | 2.4 | 0.2 | 0.1 | 0.6 | 0.9 |
| 116.0 | A | 0.1 | 0.8 | 0.0 | 1.1 | 0.1 | 0.5 |
| 119.0 | A | 0.2 | 0.5 | 0.5 | 0.2 | 2.4 | 1.6 |
| 119.8 | A | 0.0 | 0.1 | 0.5 | 0.7 | 0.3 | 0.2 |
| 122.0 | A | 0.6 | 0.5 | 0.6 | 1.0 | 0.1 | 0.8 |
| 125.0 | A | 0.0 | 0.3 | 0.7 | 1.0 | 3.5 | 2.3 |
| 127.4 | A | 0.3 | 0.0 | 2.2 | 0.3 | 0.0 | 0.7 |
| 131.5 | A | 0.5 | 0.1 | 0.3 | 1.0 | 2.7 | 0.4 |
| 133.7 | A | 0.0 | 0.0 | 0.2 | 0.0 | 0.1 | 2.5 |
| 136.0 | A | 0.4 | 0.1 | 0.4 | 0.1 | 0.3 | 0.9 |
| 137.1 | A | 0.0 | 0.1 | 0.2 | 0.1 | 1.6 | 2.9 |
| 139.6 | A | 0.8 | 6.9 | 0.2 | 0.1 | 0.2 | 0.5 |
| 141.5 | A | 0.0 | 0.4 | 1.6 | 0.1 | 0.1 | 2.0 |
| 143.8 | A | 3.0 | 0.6 | 1.1 | 0.0 | 0.0 | 0.9 |
| 147.3 | A | 0.0 | 3.3 | 0.2 | 0.2 | 0.1 | 0.0 |
| 148.9 | A | 1.1 | 2.7 | 2.0 | 0.2 | 0.0 | 0.9 |
| 150.1 | A | 0.3 | 0.3 | 0.0 | 0.0 | 0.5 | 0.2 |
| 151.1 | A | 0.1 | 0.3 | 0.8 | 0.4 | 0.3 | 0.3 |
| 159.5 | A | 1.7 | 0.0 | 0.1 | 2.0 | 1.5 | 0.5 |
| 167.0 | A | 0.1 | 2.2 | 1.6 | 0.0 | 1.6 | 0.1 |
| 173.2 | A | 0.0 | 0.1 | 1.1 | 0.2 | 3.1 | 1.4 |
| 178.9 | A | 0.9 | 0.2 | 0.0 | 0.1 | 0.2 | 0.2 |
| 184.4 | A | 0.0 | 0.4 | 0.2 | 0.0 | 0.0 | 0.0 |
| 191.0 | A | 0.2 | 1.0 | 0.5 | 0.1 | 0.0 | 1.1 |
| 200.6 | A | 0.8 | 0.0 | 0.0 | 1.2 | 1.2 | 0.7 |
| 202.4 | A | 0.0 | 0.6 | 0.0 | 0.0 | 1.5 | 1.7 |
| 207.6 | A | 0.0 | 0.6 | 0.0 | 1.4 | 1.3 | 0.0 |
| 224.6 | A | 0.0 | 0.0 | 0.1 | 0.1 | 1.2 | 1.2 |
| 227.9 | A | 0.1 | 1.4 | 0.0 | 0.2 | 0.5 | 0.9 |
| 240.7 | A | 0.0 | 0.2 | 0.0 | 0.7 | 0.0 | 0.0 |
| 251.4 | A | 0.0 | 0.0 | 0.3 | 0.0 | 0.7 | 0.8 |
| 278.6 | A | 1.3 | 0.8 | 0.8 | 0.9 | 17.7 | 6.5 |
| 284.3 | A | 0.2 | 6.8 | 8.3 | 27.3 | 22.0 | 5.8 |
| 284.8 | A | 0.1 | 8.8 | 11.0 | 13.6 | 5.0 | 60.3 |
| 291.2 | A | 0.2 | 1.8 | 1.6 | 5.7 | 0.7 | 0.1 |
| 294.0 | A | 0.0 | 6.7 | 6.9 | 0.0 | 7.8 | 0.1 |
| 295.4 | A | 1.2 | 1.2 | 8.1 | 19.6 | 0.2 | 0.7 |
| 301.4 | A | 5.2 | 9.1 | 3.6 | 0.0 | 18.5 | 0.0 |
| 305.8 | A | 1.0 | 1.7 | 0.0 | 0.6 | 0.3 | 0.0 |
| 307.5 | A | 1.5 | 0.5 | 5.2 | 25.5 | 16.6 | 0.7 |
| 311.2 | A | 0.8 | 0.3 | 0.5 | 0.4 | 9.0 | 14.9 |
| 317.8 | A | 4.8 | 15.8 | 48.3 | 2.8 | 4.4 | 38.6 |
| 319.8 | A | 0.8 | 1.7 | 0.3 | 3.8 | 1.0 | 0.1 |
| 321.0 | A | 6.7 | 3.1 | 1.9 | 0.9 | 1.4 | 11.6 |
| 330.8 | A | 0.0 | 0.5 | 0.6 | 3.4 | 9.7 | 1.8 |
| 338.4 | A | 0.2 | 0.0 | 0.5 | 2.5 | 9.1 | 0.6 |
| 342.6 | A | 4.1 | 0.5 | 14.7 | 23.3 | 20.3 | 4.9 |
| 358.8 | A | 1.3 | 3.7 | 0.9 | 0.8 | 1.1 | 0.0 |
| 362.8 | A | 3.6 | 5.3 | 1.0 | 0.5 | 1.1 | 10.9 |
| 367.9 | A | 3.2 | 4.9 | 0.3 | 0.2 | 3.5 | 6.9 |
| 373.9 | A | 2.0 | 0.8 | 0.1 | 0.1 | 0.5 | 1.8 |
| 378.7 | A | 6.1 | 3.0 | 1.6 | 7.0 | 0.5 | 1.5 |
| 383.6 | A | 0.3 | 0.0 | 0.3 | 2.3 | 0.9 | 0.0 |
| 389.4 | A | 0.0 | 0.2 | 0.5 | 4.4 | 1.5 | 0.0 |
| 391.1 | A | 0.4 | 0.8 | 0.4 | 1.1 | 0.0 | 1.0 |
| 394.4 | A | 0.0 | 2.8 | 2.9 | 0.4 | 0.2 | 0.4 |
| 395.8 | A | 0.4 | 0.3 | 3.8 | 0.3 | 1.7 | 3.7 |
| 416.8 | A | 0.3 | 0.5 | 0.1 | 1.9 | 1.1 | 0.7 |
| 544.6 | A | 3.0 | 0.0 | 1.1 | 0.3 | 0.0 | 0.1 |
| 549.8 | A | 0.1 | 3.4 | 0.4 | 0.0 | 0.8 | 0.0 |
| 558.6 | A | 0.3 | 0.0 | 0.4 | 0.1 | 0.0 | 1.5 |
| 722.2 | A | 0.2 | 0.5 | 3.3 | 0.0 | 0.9 | 0.0 |
| 726.1 | A | 0.4 | 0.0 | 0.1 | 1.4 | 0.4 | 0.4 |
| 726.7 | A | 1.9 | 1.8 | 0.0 | 0.0 | 0.0 | 0.2 |
| 734.0 | A | 7.5 | 3.9 | 0.3 | 0.2 | 0.0 | 0.2 |
| 739.9 | A | 0.0 | 0.6 | 0.7 | 0.0 | 0.0 | 0.0 |
| 742.7 | A | 5.7 | 0.2 | 0.4 | 0.0 | 0.2 | 0.0 |
| 778.0 | A | 1.3 | 5.1 | 2.1 | 0.4 | 0.5 | 0.9 |
| 786.6 | A | 12.7 | 0.1 | 4.5 | 0.4 | 0.2 | 0.0 |
| 789.1 | A | 19.7 | 1.9 | 0.5 | 0.4 | 0.2 | 0.0 |
| 793.1 | A | 24.0 | 27.6 | 38.1 | 0.0 | 0.0 | 0.0 |
| 806.9 | A | 1.9 | 31.3 | 0.1 | 0.0 | 0.4 | 0.5 |
| 809.1 | A | 0.2 | 3.8 | 1.0 | 0.4 | 0.2 | 0.1 |
| 814.9 | A | 2.7 | 0.8 | 7.5 | 0.6 | 0.2 | 0.3 |
| 817.3 | A | 6.8 | 2.9 | 0.0 | 0.1 | 0.3 | 0.1 |
| 819.5 | A | 41.0 | 18.7 | 0.4 | 0.0 | 0.2 | 1.7 |
| 826.0 | A | 9.8 | 17.0 | 29.9 | 0.1 | 0.1 | 0.3 |
| 829.3 | A | 63.0 | 53.5 | 70.8 | 0.0 | 0.0 | 0.0 |
| 834.4 | A | 0.1 | 0.0 | 0.5 | 0.3 | 0.5 | 0.2 |
| 838.5 | A | 77.2 | 81.8 | 100.0 | 0.1 | 0.1 | 0.2 |
| 847.9 | A | 0.4 | 7.5 | 2.4 | 3.9 | 2.9 | 0.0 |
| 902.5 | A | 15.9 | 20.4 | 21.6 | 0.0 | 0.0 | 0.1 |
| 984.8 | A | 0.2 | 0.4 | 4.4 | 0.1 | 0.2 | 0.6 |
| 999.0 | A | 1.3 | 1.1 | 0.0 | 1.7 | 1.9 | 0.9 |
| 1000.0 | A | 0.0 | 0.3 | 0.0 | 2.5 | 0.2 | 0.5 |

The polar modes' values are for transverse waves, and a geometry that makes a longitudinal or an oblique wave would shift them.

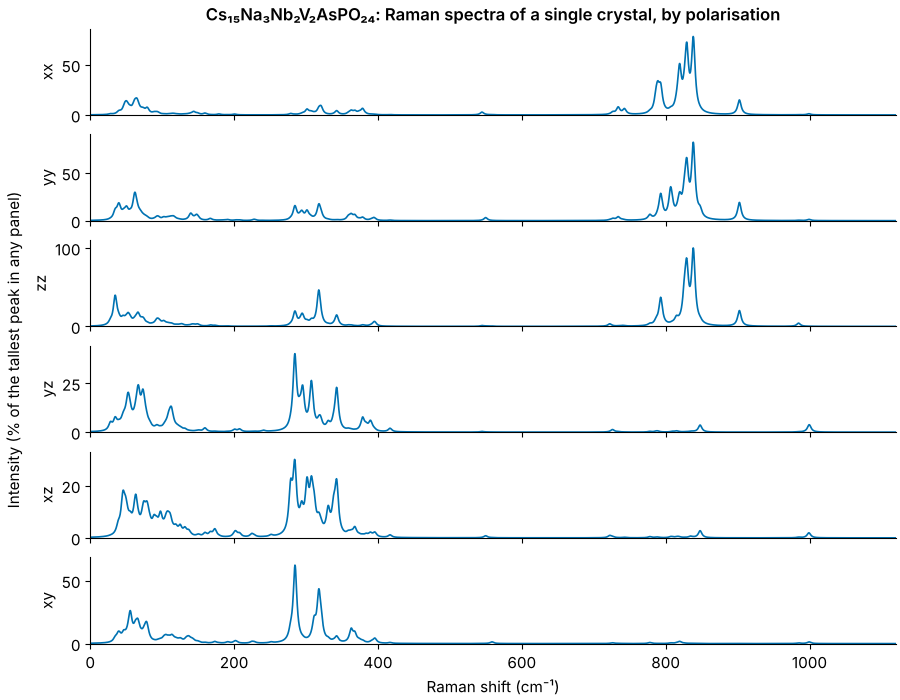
The Raman spectra of a single crystal of ordering F2-16 (P1) at 532 nm and 300 K, with resonance left out. Each panel's two letters are the Cartesian axes along which the incoming and the scattered light are polarised, and each has its own scale. Lines are drawn 6 cm⁻¹ wide.

## Ordering F2-38 (P1)

It stands for 25% of the polymorph at 300 K. Its modes are its own, so what follows isn't averaged with other orderings.

The modes are from r²SCAN+rVV10, and the response to a field from r²SCAN, in our DFT code.

A single crystal shows a mode's Raman tensor entry by entry. With the laser polarised along i and the analyser along j, a line's area goes as the square of the entry ij, summed over a degenerate mode's partners, times (ν₀ − ν)⁴ (n + 1)/ν, as in a powder. The tensors are those calculated for the Raman spectrum, in the Cartesian axes of the relaxed cell, and are printed in its log.

The largest area is that of the mode at 835 cm⁻¹ (A) in the geometry zz, where the squared entry is 8.1287 Å⁴/amu. With that as 100, at 532 nm and 300 K, the areas are:

| cm⁻¹ | Symmetry | xx | yy | zz | yz | xz | xy |
| --- | --- | --- | --- | --- | --- | --- | --- |
| 28.3 | A | 0.1 | 2.5 | 4.7 | 0.0 | 1.0 | 0.4 |
| 29.0 | A | 0.1 | 6.6 | 0.0 | 0.0 | 5.4 | 4.6 |
| 31.6 | A | 2.8 | 3.5 | 1.3 | 0.0 | 0.2 | 1.3 |
| 34.1 | A | 0.0 | 0.4 | 0.6 | 2.4 | 0.3 | 5.7 |
| 35.8 | A | 1.5 | 1.5 | 17.7 | 0.5 | 3.8 | 1.9 |
| 38.4 | A | 1.5 | 9.4 | 1.7 | 7.6 | 7.7 | 0.5 |
| 40.7 | A | 0.1 | 0.4 | 0.6 | 1.0 | 0.6 | 2.2 |
| 41.4 | A | 0.3 | 0.3 | 2.4 | 0.8 | 5.8 | 12.2 |
| 41.6 | A | 0.9 | 0.5 | 0.2 | 0.3 | 0.0 | 0.3 |
| 44.7 | A | 1.0 | 1.5 | 1.0 | 7.7 | 0.0 | 3.0 |
| 45.1 | A | 0.3 | 1.0 | 1.0 | 1.5 | 1.4 | 2.8 |
| 46.7 | A | 0.3 | 0.2 | 6.6 | 1.4 | 3.3 | 6.6 |
| 47.8 | A | 4.1 | 0.4 | 1.0 | 1.3 | 4.8 | 1.5 |
| 50.1 | A | 0.2 | 4.8 | 0.2 | 5.1 | 6.0 | 6.6 |
| 51.2 | A | 4.7 | 2.2 | 4.3 | 0.0 | 2.2 | 1.6 |
| 52.1 | A | 1.3 | 0.1 | 5.6 | 0.2 | 0.2 | 0.2 |
| 52.6 | A | 2.4 | 3.1 | 0.1 | 0.1 | 0.7 | 0.0 |
| 53.1 | A | 2.3 | 1.1 | 4.8 | 1.9 | 5.2 | 2.7 |
| 54.0 | A | 0.8 | 2.6 | 0.0 | 0.7 | 0.7 | 0.4 |
| 55.9 | A | 0.0 | 0.8 | 1.3 | 1.7 | 0.0 | 0.0 |
| 56.7 | A | 4.1 | 2.6 | 0.0 | 0.0 | 0.2 | 2.1 |
| 57.4 | A | 0.6 | 1.6 | 5.6 | 3.1 | 2.7 | 0.4 |
| 59.3 | A | 0.7 | 3.9 | 0.1 | 0.5 | 1.3 | 3.4 |
| 60.7 | A | 3.5 | 3.7 | 0.0 | 0.1 | 1.3 | 3.9 |
| 61.1 | A | 0.8 | 0.0 | 3.4 | 12.9 | 0.1 | 6.9 |
| 61.7 | A | 0.2 | 4.5 | 0.2 | 0.0 | 0.8 | 3.7 |
| 62.4 | A | 0.8 | 3.7 | 3.1 | 10.3 | 6.1 | 1.6 |
| 64.4 | A | 0.4 | 15.6 | 3.4 | 0.2 | 3.9 | 0.3 |
| 66.1 | A | 0.4 | 3.8 | 9.9 | 4.6 | 2.1 | 0.1 |
| 66.8 | A | 1.7 | 2.7 | 4.7 | 9.3 | 0.0 | 4.1 |
| 68.7 | A | 0.0 | 0.0 | 0.4 | 1.0 | 0.1 | 0.3 |
| 70.0 | A | 0.0 | 1.8 | 0.7 | 2.5 | 4.2 | 8.2 |
| 71.1 | A | 1.9 | 3.0 | 0.9 | 0.3 | 5.7 | 0.2 |
| 71.6 | A | 0.0 | 4.6 | 0.0 | 1.8 | 0.0 | 8.7 |
| 72.2 | A | 0.0 | 1.9 | 0.1 | 0.4 | 2.6 | 0.0 |
| 73.1 | A | 0.9 | 3.0 | 0.4 | 16.3 | 0.6 | 0.1 |
| 74.3 | A | 5.7 | 0.1 | 0.0 | 10.7 | 2.7 | 0.8 |
| 75.3 | A | 0.8 | 0.1 | 0.1 | 0.1 | 1.5 | 3.7 |
| 78.0 | A | 0.4 | 0.6 | 0.5 | 2.6 | 4.6 | 0.6 |
| 78.5 | A | 0.0 | 0.2 | 2.2 | 0.0 | 0.1 | 13.1 |
| 79.0 | A | 0.8 | 0.1 | 0.0 | 2.9 | 0.1 | 5.1 |
| 80.2 | A | 0.9 | 2.4 | 0.4 | 1.8 | 0.2 | 0.1 |
| 84.1 | A | 0.0 | 0.6 | 3.5 | 0.1 | 0.2 | 3.0 |
| 85.0 | A | 0.6 | 0.0 | 0.0 | 0.0 | 0.5 | 0.1 |
| 87.1 | A | 0.7 | 0.2 | 0.0 | 0.0 | 5.7 | 0.2 |
| 89.3 | A | 0.9 | 0.0 | 0.0 | 1.0 | 3.2 | 0.2 |
| 90.0 | A | 0.7 | 0.3 | 0.0 | 0.2 | 0.0 | 5.6 |
| 92.9 | A | 1.3 | 3.2 | 3.7 | 3.9 | 0.1 | 0.0 |
| 96.4 | A | 0.1 | 0.1 | 10.3 | 0.2 | 1.4 | 0.1 |
| 98.7 | A | 0.9 | 0.0 | 2.5 | 0.1 | 2.2 | 0.2 |
| 99.9 | A | 1.2 | 1.8 | 0.2 | 2.0 | 0.0 | 0.1 |
| 102.9 | A | 0.0 | 1.5 | 1.7 | 0.7 | 13.5 | 0.5 |
| 106.6 | A | 0.2 | 0.0 | 1.5 | 2.3 | 0.0 | 0.0 |
| 107.4 | A | 1.3 | 1.3 | 1.3 | 0.8 | 2.0 | 6.9 |
| 110.0 | A | 1.1 | 0.1 | 0.3 | 3.6 | 8.2 | 0.9 |
| 111.2 | A | 0.0 | 2.2 | 0.0 | 0.6 | 0.0 | 2.0 |
| 112.6 | A | 1.4 | 0.4 | 8.9 | 1.6 | 4.0 | 0.1 |
| 113.5 | A | 1.4 | 0.9 | 0.0 | 1.9 | 0.1 | 0.2 |
| 115.0 | A | 0.1 | 2.6 | 1.6 | 3.2 | 1.4 | 0.3 |
| 116.9 | A | 1.2 | 0.5 | 1.0 | 1.4 | 0.0 | 0.2 |
| 119.0 | A | 0.1 | 0.0 | 0.0 | 1.5 | 1.2 | 0.2 |
| 119.7 | A | 0.0 | 1.5 | 1.8 | 4.8 | 6.1 | 2.3 |
| 122.2 | A | 1.0 | 0.6 | 0.4 | 1.9 | 0.7 | 0.3 |
| 126.3 | A | 1.1 | 1.7 | 1.5 | 0.9 | 2.2 | 1.0 |
| 127.9 | A | 0.3 | 0.0 | 1.3 | 1.4 | 2.0 | 0.5 |
| 130.2 | A | 0.5 | 1.5 | 0.0 | 0.1 | 1.6 | 0.2 |
| 132.2 | A | 0.3 | 0.1 | 0.9 | 0.7 | 0.9 | 8.2 |
| 139.9 | A | 0.0 | 3.1 | 0.4 | 0.1 | 0.5 | 0.8 |
| 142.6 | A | 0.0 | 0.0 | 1.2 | 0.0 | 0.5 | 0.4 |
| 143.6 | A | 1.4 | 2.0 | 1.0 | 0.0 | 2.0 | 0.1 |
| 147.7 | A | 0.2 | 0.9 | 0.1 | 0.0 | 0.0 | 0.0 |
| 151.3 | A | 0.5 | 1.4 | 0.0 | 0.3 | 1.3 | 0.6 |
| 154.0 | A | 0.1 | 4.5 | 2.5 | 1.8 | 0.1 | 0.2 |
| 158.7 | A | 2.8 | 2.5 | 2.5 | 0.1 | 0.8 | 0.0 |
| 166.5 | A | 2.2 | 0.0 | 0.1 | 0.2 | 2.2 | 2.8 |
| 169.0 | A | 2.1 | 3.1 | 0.0 | 1.1 | 0.1 | 0.1 |
| 172.0 | A | 0.3 | 1.3 | 0.1 | 0.2 | 0.0 | 0.0 |
| 179.9 | A | 0.0 | 0.5 | 0.3 | 0.3 | 2.2 | 0.1 |
| 188.6 | A | 1.0 | 0.4 | 0.0 | 0.0 | 0.0 | 0.0 |
| 202.7 | A | 0.0 | 0.3 | 0.0 | 0.0 | 0.0 | 0.2 |
| 211.7 | A | 0.1 | 0.3 | 0.1 | 0.0 | 1.2 | 2.3 |
| 217.2 | A | 0.0 | 1.1 | 0.1 | 0.9 | 3.1 | 0.0 |
| 223.3 | A | 0.6 | 1.5 | 0.4 | 1.7 | 0.0 | 3.4 |
| 230.4 | A | 0.0 | 0.1 | 0.0 | 0.0 | 0.0 | 1.9 |
| 244.2 | A | 0.0 | 0.3 | 0.4 | 1.0 | 1.3 | 0.8 |
| 248.3 | A | 1.0 | 0.0 | 0.0 | 2.4 | 0.0 | 0.1 |
| 258.2 | A | 0.1 | 0.3 | 0.1 | 0.2 | 1.2 | 2.1 |
| 275.6 | A | 2.0 | 3.3 | 17.1 | 2.6 | 5.1 | 18.8 |
| 278.7 | A | 1.8 | 3.4 | 0.1 | 1.1 | 50.5 | 13.1 |
| 282.6 | A | 0.1 | 2.2 | 3.5 | 44.5 | 2.8 | 13.1 |
| 289.6 | A | 0.3 | 4.0 | 9.5 | 7.9 | 2.3 | 17.2 |
| 296.2 | A | 1.7 | 0.8 | 0.1 | 5.7 | 1.3 | 0.4 |
| 301.1 | A | 5.4 | 2.0 | 5.6 | 9.9 | 10.5 | 0.5 |
| 304.0 | A | 1.3 | 11.5 | 23.8 | 0.4 | 1.2 | 23.4 |
| 306.4 | A | 1.1 | 1.3 | 1.4 | 5.3 | 0.4 | 4.7 |
| 312.1 | A | 1.8 | 0.1 | 13.8 | 4.0 | 0.2 | 6.2 |
| 315.1 | A | 4.8 | 4.6 | 0.1 | 15.8 | 0.1 | 4.7 |
| 319.7 | A | 0.0 | 1.1 | 3.0 | 2.0 | 4.1 | 13.8 |
| 322.5 | A | 0.0 | 2.1 | 1.2 | 0.8 | 10.0 | 4.5 |
| 325.3 | A | 0.1 | 0.0 | 3.8 | 1.9 | 5.3 | 6.5 |
| 328.6 | A | 0.3 | 21.5 | 7.7 | 18.3 | 51.2 | 4.4 |
| 331.2 | A | 7.1 | 0.5 | 21.8 | 21.1 | 5.9 | 37.2 |
| 339.5 | A | 0.3 | 6.4 | 4.6 | 4.1 | 0.3 | 0.7 |
| 352.0 | A | 2.9 | 3.4 | 0.0 | 0.4 | 0.2 | 1.6 |
| 361.7 | A | 7.0 | 7.1 | 0.0 | 0.7 | 3.2 | 0.2 |
| 367.5 | A | 0.3 | 0.3 | 1.5 | 1.2 | 2.7 | 1.9 |
| 372.6 | A | 0.3 | 0.0 | 0.7 | 0.4 | 1.3 | 9.6 |
| 376.5 | A | 0.2 | 0.0 | 0.3 | 3.4 | 3.3 | 3.4 |
| 381.0 | A | 1.1 | 0.2 | 2.6 | 0.4 | 0.1 | 0.3 |
| 383.4 | A | 6.4 | 5.8 | 0.0 | 0.0 | 1.6 | 0.1 |
| 390.3 | A | 0.2 | 0.0 | 3.6 | 0.8 | 0.0 | 4.2 |
| 391.8 | A | 0.2 | 0.8 | 0.0 | 2.6 | 0.9 | 0.1 |
| 406.4 | A | 1.5 | 0.8 | 0.1 | 3.5 | 4.2 | 0.4 |
| 415.7 | A | 0.6 | 0.1 | 0.2 | 1.5 | 0.5 | 0.3 |
| 541.1 | A | 1.4 | 2.5 | 0.0 | 0.1 | 0.0 | 0.0 |
| 548.9 | A | 0.6 | 0.1 | 0.2 | 0.0 | 0.0 | 0.7 |
| 564.5 | A | 0.1 | 0.4 | 0.1 | 0.5 | 1.3 | 0.1 |
| 722.3 | A | 0.2 | 0.2 | 2.7 | 2.1 | 1.2 | 0.5 |
| 732.1 | A | 0.0 | 0.9 | 1.7 | 0.2 | 0.0 | 0.2 |
| 733.2 | A | 0.0 | 1.8 | 0.5 | 0.6 | 0.2 | 0.2 |
| 739.3 | A | 12.8 | 1.7 | 0.0 | 0.3 | 0.5 | 0.0 |
| 740.2 | A | 6.1 | 8.4 | 0.1 | 0.3 | 0.4 | 0.0 |
| 755.4 | A | 5.1 | 1.0 | 1.8 | 0.2 | 0.2 | 0.3 |
| 780.5 | A | 2.5 | 47.1 | 0.4 | 0.7 | 0.2 | 1.3 |
| 787.7 | A | 40.7 | 1.2 | 0.1 | 0.3 | 0.5 | 1.2 |
| 796.3 | A | 9.2 | 2.8 | 13.6 | 0.3 | 0.8 | 0.0 |
| 797.8 | A | 17.1 | 21.5 | 33.4 | 3.5 | 3.8 | 1.3 |
| 802.8 | A | 0.1 | 0.4 | 0.0 | 0.2 | 0.6 | 0.2 |
| 805.6 | A | 0.3 | 0.1 | 3.7 | 3.9 | 2.1 | 0.0 |
| 813.6 | A | 2.1 | 2.2 | 9.6 | 1.9 | 0.8 | 0.0 |
| 817.0 | A | 33.2 | 0.1 | 1.3 | 0.0 | 0.0 | 1.2 |
| 821.4 | A | 5.6 | 26.3 | 1.3 | 0.3 | 0.3 | 4.6 |
| 830.0 | A | 15.6 | 21.3 | 28.7 | 0.1 | 0.1 | 0.0 |
| 830.8 | A | 49.9 | 46.4 | 45.6 | 0.0 | 0.0 | 0.0 |
| 835.3 | A | 93.4 | 95.0 | 100.0 | 0.1 | 0.9 | 0.3 |
| 837.9 | A | 12.9 | 22.2 | 13.7 | 0.8 | 0.4 | 0.0 |
| 848.6 | A | 12.6 | 9.1 | 19.7 | 0.5 | 0.3 | 1.2 |
| 906.0 | A | 17.1 | 20.8 | 21.0 | 0.0 | 0.0 | 0.1 |
| 983.9 | A | 0.4 | 5.0 | 3.4 | 0.1 | 0.8 | 0.1 |
| 998.4 | A | 3.1 | 2.5 | 2.4 | 0.1 | 0.1 | 0.3 |
| 1013.6 | A | 0.3 | 0.3 | 3.7 | 0.2 | 0.0 | 0.0 |

The polar modes' values are for transverse waves, and a geometry that makes a longitudinal or an oblique wave would shift them.

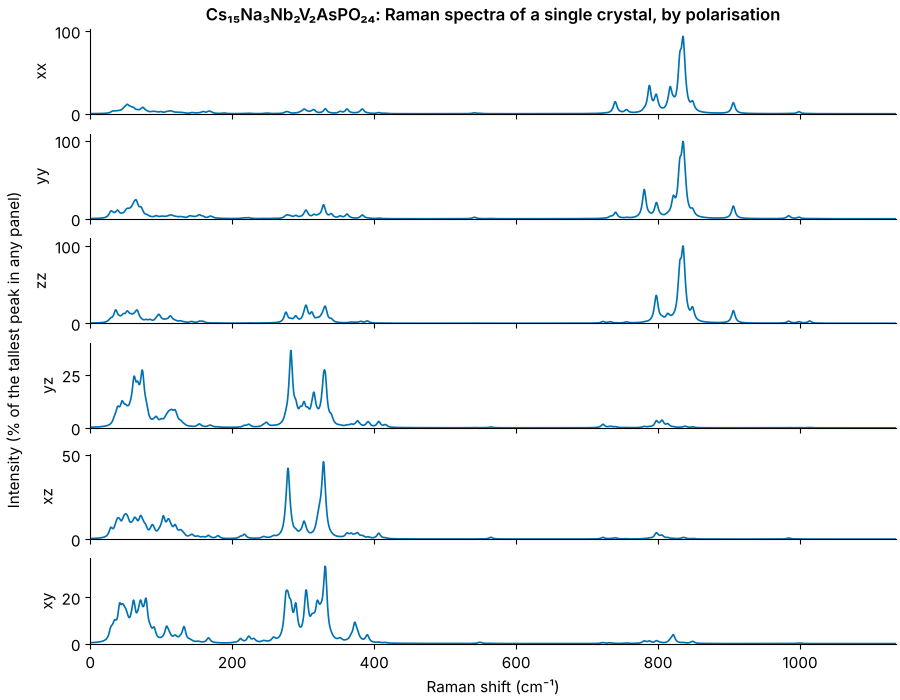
The Raman spectra of a single crystal of ordering F2-38 (P1) at 532 nm and 300 K, with resonance left out. Each panel's two letters are the Cartesian axes along which the incoming and the scattered light are polarised, and each has its own scale. Lines are drawn 6 cm⁻¹ wide.
